# Thermal conductivity of the lattice: Cs2SrRhCl7, polymorph S1

The DFT runs are in VASP (r²SCAN+rVV10).

The nominal charges in Cs2SrRhCl7 are Cs +1, Sr +2, Rh +3 and Cl -1.

The phonons here are calculated in the learned interatomic potential that was used for the structure search.

Phonons carry heat in two ways. Each mode travels as a particle until it is scattered, which gives κ = Σ c·v·v·τ/V from its heat capacity c, group velocity v and lifetime τ. Where branches lie closer together than their widths, heat also passes between them like a wave. That second part, the coherence, comes from the terms of the Green–Kubo formula that join two different branches at one wave vector, each weighted by a Lorentzian of their difference in frequency with the sum of their widths. It is negligible in simple crystals, but its share grows with temperature, and it can dominate in large or soft cells. Both need the modes' widths, and so the cubic part of the energy.

Polymorph S1's values are those of ordering S1 (P2_1, 22 atoms) alone. It stands for 100% of the weight at 300 K, which is its own and that of any other orderings that weren't calculated and are assigned to it. It is periodic, so disorder among the sites isn't included.

## Polymorph S1

The structure (22 atoms in the primitive cell) is at rest in the potential, and its harmonic constants come from a supercell of 198 atoms.

### How anharmonic it is

Six supercells were drawn at each temperature from the harmonic phonons' own distribution of displacements, with zero-point motion and without modes under 0.3 THz. The measure is the rms of the force that the harmonic constants miss, over the rms of the whole force. Perturbation theory is taken here to be rough where that passes 0.4.

| T (K) | All atoms | Cl | Sr | Rh | Cs |
| --- | --- | --- | --- | --- | --- |
| 100 | 0.177 | 0.176 | 0.250 | 0.146 | 0.257 |
| 300 | 0.365 | 0.373 | 0.542 | 0.191 | 0.565 |
| 600 | 0.712 | 0.702 | 0.785 | 0.249 | 0.901 |

### Third-order force constants

Each atom of the primitive cell was moved by ±0.03 Å along each axis, together with each atom within 6.85 Å of it, in a supercell of 110 atoms. That took 36,792 supercells. From the force F on a third atom, Φ = −[F(+,+) − F(+,−) − F(−,+) + F(−,−)]/(4h²), where h is the step. The constants were kept for the 24,934 ordered sets of three atoms, the first in the primitive cell, that all lie within that range of one another. They should not depend on the order of the three, and averaging over the orders changed them by 0.74%. They should also sum to zero over any one atom, since moving the whole crystal costs nothing. The cut-off breaks that rule slightly, and restoring it changed them by 0.52%.

### Widths

A mode decays into two others, or merges with one, at a rate given by the golden rule, and its width is that rate over 2π. The sum runs over a mesh of 288 wave vectors, of which 95 are distinct, with tetrahedra for the conservation of energy. Natural isotopes add a width that doesn't depend on temperature. Widths here are full widths in THz, and a lifetime is τ = 1/(2π × width). These are the optical modes at Γ. The rule fails for a mode that is wider than its frequency, and overstates the isotopes' width in a flat branch. No separate long-range electric term is added to the phonons, so the splitting of longitudinal from transverse optical modes is missing at Γ and rough near it.

| Mode | THz | Width at 100 K | 300 K | 600 K | From isotopes | Lifetime at 300 K (ps) |
| --- | --- | --- | --- | --- | --- | --- |
| 4 | 0.52 | 0.1291 | 0.3989 | overdamped | 0.0000 | 0.399 |
| 5 | 0.82 | 0.3780 | overdamped | overdamped | 0.0000 | overdamped |
| 6 | 0.93 | 0.2827 | 0.8597 | overdamped | 0.0002 | 0.185 |
| 7 | 0.97 | 0.0181 | 0.0605 | 0.1227 | 0.0000 | 2.63 |
| 8 | 1.16 | 0.5286 | overdamped | overdamped | 0.0003 | overdamped |
| 9 | 1.18 | 0.5012 | overdamped | overdamped | 0.0002 | overdamped |
| 10 | 1.37 | 0.1469 | 0.4493 | 0.9004 | 0.0003 | 0.354 |
| 11 | 1.40 | 0.0852 | 0.2607 | 0.5225 | 0.0000 | 0.610 |
| 12 | 1.58 | 0.0195 | 0.0603 | 0.1210 | 0.0000 | 2.64 |
| 13 | 1.69 | 0.4313 | 1.3007 | overdamped | 0.0005 | 0.122 |
| 14 | 1.69 | 0.0563 | 0.1723 | 0.3455 | 0.0000 | 0.923 |
| 15 | 1.85 | 0.2997 | 0.9027 | 1.8064 | 0.0004 | 0.176 |
| 16 | 1.93 | 0.0373 | 0.1145 | 0.2295 | 0.0002 | 1.39 |
| 17 | 2.03 | 0.0375 | 0.1168 | 0.2344 | 0.0002 | 1.36 |
| 18 | 2.10 | 0.0446 | 0.1375 | 0.2758 | 0.0000 | 1.16 |
| 19 | 2.18 | 0.0360 | 0.1106 | 0.2219 | 0.0002 | 1.44 |
| 20 | 2.22 | 0.0586 | 0.1811 | 0.3633 | 0.0007 | 0.876 |
| 21 | 2.28 | 0.0502 | 0.1557 | 0.3127 | 0.0003 | 1.02 |
| 22 | 2.29 | 0.0836 | 0.2555 | 0.5122 | 0.0005 | 0.622 |
| 23 | 2.30 | 0.0548 | 0.1684 | 0.3376 | 0.0006 | 0.942 |
| 24 | 2.35 | 0.1023 | 0.3095 | 0.6196 | 0.0008 | 0.513 |
| 25 | 2.37 | 0.1421 | 0.4276 | 0.8556 | 0.0006 | 0.372 |
| 26 | 3.06 | 0.0902 | 0.2735 | 0.5478 | 0.0014 | 0.579 |
| 27 | 3.10 | 0.1013 | 0.3162 | 0.6353 | 0.0017 | 0.501 |
| 28 | 3.15 | 0.1416 | 0.4508 | 0.9079 | 0.0015 | 0.352 |
| 29 | 3.17 | 0.1292 | 0.4113 | 0.8282 | 0.0040 | 0.383 |
| 30 | 3.38 | 0.0604 | 0.1886 | 0.3790 | 0.0015 | 0.837 |
| 31 | 3.42 | 0.0531 | 0.1805 | 0.3664 | 0.0008 | 0.878 |
| 32 | 3.50 | 0.0872 | 0.2789 | 0.5621 | 0.0027 | 0.565 |
| 33 | 3.96 | 0.1540 | 0.4557 | 0.9107 | 0.0029 | 0.347 |
| 34 | 4.36 | 0.0668 | 0.2068 | 0.4154 | 0.0000 | 0.770 |
| 35 | 4.54 | 0.0823 | 0.2502 | 0.5020 | 0.0132 | 0.604 |
| 36 | 4.56 | 0.0820 | 0.2473 | 0.4956 | 0.0321 | 0.570 |
| 37 | 4.62 | 0.0796 | 0.2307 | 0.4600 | 0.0371 | 0.594 |
| 38 | 4.67 | 0.0933 | 0.2684 | 0.5348 | 0.0272 | 0.538 |
| 39 | 4.89 | 0.0852 | 0.2494 | 0.4978 | 0.0000 | 0.638 |
| 40 | 4.92 | 0.0852 | 0.2483 | 0.4954 | 0.0303 | 0.571 |
| 41 | 5.17 | 0.0579 | 0.1676 | 0.3342 | 0.0000 | 0.949 |
| 42 | 5.23 | 0.0567 | 0.1644 | 0.3279 | 0.0695 | 0.680 |
| 43 | 5.59 | 0.0836 | 0.2319 | 0.4604 | 0.0973 | 0.483 |
| 44 | 5.63 | 0.0782 | 0.2179 | 0.4327 | 0.0046 | 0.715 |
| 45 | 5.70 | 0.0502 | 0.1408 | 0.2798 | 0.0603 | 0.792 |
| 46 | 5.70 | 0.0550 | 0.1526 | 0.3030 | 0.0379 | 0.835 |
| 47 | 5.98 | 0.0771 | 0.2137 | 0.4241 | 0.0342 | 0.642 |
| 48 | 5.99 | 0.0806 | 0.2234 | 0.4434 | 0.0155 | 0.666 |
| 49 | 6.01 | 0.0698 | 0.2119 | 0.4247 | 0.0000 | 0.751 |
| 50 | 6.14 | 0.0547 | 0.1533 | 0.3048 | 0.0260 | 0.888 |
| 51 | 6.23 | 0.0999 | 0.2939 | 0.5874 | 0.0190 | 0.509 |
| 52 | 6.42 | 0.0673 | 0.1881 | 0.3738 | 0.0193 | 0.767 |
| 53 | 6.53 | 0.0807 | 0.2240 | 0.4445 | 0.0169 | 0.661 |
| 54 | 7.20 | 0.1061 | 0.2899 | 0.5741 | 0.0000 | 0.549 |
| 55 | 8.57 | 0.0197 | 0.0577 | 0.1153 | 0.0014 | 2.69 |
| 56 | 8.57 | 0.0203 | 0.0585 | 0.1167 | 0.0073 | 2.42 |
| 57 | 8.89 | 0.0238 | 0.0694 | 0.1386 | 0.1273 | 0.809 |
| 58 | 8.91 | 0.0195 | 0.0591 | 0.1185 | 0.0270 | 1.85 |
| 59 | 9.43 | 0.0406 | 0.1048 | 0.2061 | 0.0588 | 0.973 |
| 60 | 9.46 | 0.0524 | 0.1325 | 0.2601 | 0.0097 | 1.12 |
| 61 | 9.83 | 0.0214 | 0.0515 | 0.1004 | 0.0213 | 2.18 |
| 62 | 9.86 | 0.0158 | 0.0393 | 0.0769 | 0.0198 | 2.69 |
| 63 | 10.13 | 0.0232 | 0.0582 | 0.1139 | 0.0226 | 1.97 |
| 64 | 10.16 | 0.0225 | 0.0575 | 0.1128 | 0.0083 | 2.42 |
| 65 | 10.20 | 0.0149 | 0.0364 | 0.0711 | 0.0363 | 2.19 |
| 66 | 10.28 | 0.0329 | 0.0823 | 0.1610 | 0.1107 | 0.825 |

Over the whole mesh at 300 K, with the branches numbered by frequency and the means weighted by heat capacity:

| Branch | Mean THz | Heat capacity (kJ/(m³ K)) | Mean speed (km/s) | Mean width (THz) | Particle conductivity (mW/(m K)) |
| --- | --- | --- | --- | --- | --- |
| 1 | 0.61 | 21.4 | 0.728 | 0.4787 | 4.9 |
| 2 | 0.68 | 21.5 | 0.611 | 0.2979 | 6.0 |
| 3 | 0.82 | 21.5 | 0.724 | 0.3139 | 4.6 |
| 4 | 0.95 | 21.6 | 0.804 | 0.2785 | 8.7 |
| 5 | 1.07 | 21.6 | 0.795 | 0.3364 | 3.6 |
| 6 | 1.19 | 21.6 | 0.724 | 0.5464 | 2.3 |
| 7 | 1.30 | 21.5 | 0.675 | 0.6857 | 1.1 |
| 8 | 1.40 | 21.5 | 0.548 | 0.6547 | 0.8 |
| 9 | 1.48 | 21.5 | 0.518 | 0.4239 | 1.5 |
| 10 | 1.55 | 21.5 | 0.454 | 0.3503 | 0.9 |
| 11 | 1.62 | 21.5 | 0.430 | 0.3930 | 0.8 |
| 12 | 1.68 | 21.5 | 0.388 | 0.2782 | 1.0 |
| 13 | 1.77 | 21.5 | 0.466 | 0.4792 | 1.0 |
| 14 | 1.83 | 21.5 | 0.422 | 0.6892 | 0.6 |
| 15 | 1.89 | 21.5 | 0.447 | 0.5094 | 0.9 |
| 16 | 1.96 | 21.4 | 0.464 | 0.3286 | 1.5 |
| 17 | 2.04 | 21.4 | 0.371 | 0.3061 | 0.8 |
| 18 | 2.10 | 21.4 | 0.342 | 0.3390 | 0.6 |
| 19 | 2.17 | 21.4 | 0.306 | 0.3080 | 0.4 |
| 20 | 2.22 | 21.4 | 0.325 | 0.3542 | 0.4 |
| 21 | 2.29 | 21.4 | 0.316 | 0.3214 | 0.5 |
| 22 | 2.35 | 21.4 | 0.358 | 0.3992 | 0.5 |
| 23 | 2.43 | 21.3 | 0.384 | 0.3921 | 0.6 |
| 24 | 2.51 | 21.3 | 0.472 | 0.4920 | 0.7 |
| 25 | 2.69 | 21.3 | 0.558 | 0.3579 | 1.3 |
| 26 | 2.90 | 21.2 | 0.566 | 0.3852 | 1.1 |
| 27 | 3.05 | 21.2 | 0.634 | 0.3501 | 1.6 |
| 28 | 3.16 | 21.2 | 0.567 | 0.3635 | 1.2 |
| 29 | 3.39 | 21.1 | 0.600 | 0.4643 | 1.1 |
| 30 | 3.45 | 21.1 | 0.573 | 0.3798 | 1.2 |
| 31 | 3.60 | 21.0 | 0.497 | 0.3301 | 1.1 |
| 32 | 3.71 | 21.0 | 0.616 | 0.3162 | 1.7 |
| 33 | 4.09 | 20.9 | 0.419 | 0.3554 | 0.7 |
| 34 | 4.21 | 20.8 | 0.315 | 0.2723 | 0.5 |
| 35 | 4.59 | 20.7 | 0.229 | 0.2779 | 0.3 |
| 36 | 4.60 | 20.7 | 0.258 | 0.2715 | 0.3 |
| 37 | 4.71 | 20.6 | 0.249 | 0.2557 | 0.3 |
| 38 | 4.74 | 20.6 | 0.284 | 0.2449 | 0.4 |
| 39 | 4.98 | 20.5 | 0.228 | 0.2660 | 0.2 |
| 40 | 5.01 | 20.5 | 0.240 | 0.2652 | 0.3 |
| 41 | 5.23 | 20.4 | 0.153 | 0.2505 | 0.1 |
| 42 | 5.26 | 20.4 | 0.141 | 0.2750 | 0.1 |
| 43 | 5.52 | 20.3 | 0.248 | 0.2375 | 0.4 |
| 44 | 5.54 | 20.3 | 0.260 | 0.2087 | 0.5 |
| 45 | 5.66 | 20.2 | 0.222 | 0.2986 | 0.5 |
| 46 | 5.68 | 20.2 | 0.254 | 0.2795 | 0.6 |
| 47 | 5.86 | 20.1 | 0.444 | 0.2742 | 1.9 |
| 48 | 5.88 | 20.1 | 0.455 | 0.2551 | 2.0 |
| 49 | 6.09 | 20.0 | 0.299 | 0.2625 | 0.6 |
| 50 | 6.12 | 20.0 | 0.346 | 0.2568 | 0.7 |
| 51 | 6.27 | 19.9 | 0.264 | 0.3120 | 0.3 |
| 52 | 6.34 | 19.9 | 0.205 | 0.2719 | 0.2 |
| 53 | 6.54 | 19.7 | 0.471 | 0.2765 | 1.2 |
| 54 | 6.97 | 19.5 | 0.607 | 0.3219 | 1.4 |
| 55 | 8.70 | 18.4 | 0.289 | 0.1481 | 1.0 |
| 56 | 8.72 | 18.4 | 0.298 | 0.1414 | 1.0 |
| 57 | 8.86 | 18.3 | 0.313 | 0.1935 | 0.8 |
| 58 | 8.88 | 18.3 | 0.303 | 0.2113 | 0.6 |
| 59 | 9.33 | 18.0 | 0.231 | 0.1488 | 0.4 |
| 60 | 9.37 | 18.0 | 0.216 | 0.1613 | 0.4 |
| 61 | 9.84 | 17.7 | 0.661 | 0.0688 | 6.6 |
| 62 | 9.87 | 17.6 | 0.634 | 0.0692 | 6.1 |
| 63 | 10.08 | 17.5 | 0.307 | 0.1010 | 1.5 |
| 64 | 10.11 | 17.5 | 0.292 | 0.0988 | 1.0 |
| 65 | 10.28 | 17.3 | 0.449 | 0.1064 | 2.0 |
| 66 | 10.31 | 17.3 | 0.415 | 0.1205 | 1.8 |

The heat capacity comes to 1.34 MJ/(m³ K), and the last column to 0.0913 W/(m K). The mean mode moves at 0.42 km/s and has a width of 0.32 THz, against a mean spacing between branches of 10.49/66 = 0.16 THz. Weighted by the particle conductivity, the median speed is 0.83 km/s, the median lifetime 0.94 ps and the median mean free path 0.74 nm.

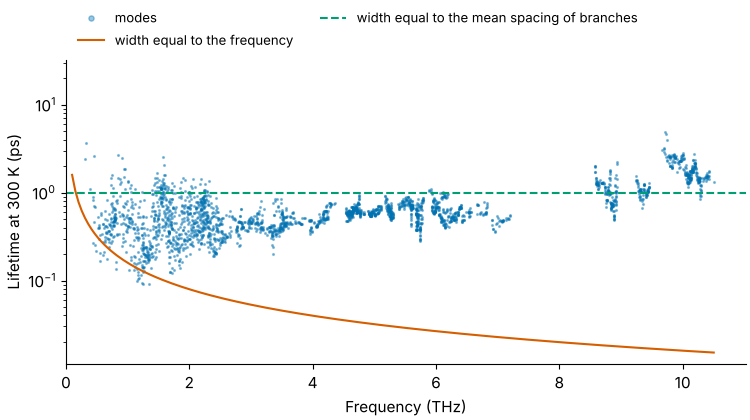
The lifetimes at 300 K of 2,500 modes of S1, picked at random from the mesh's distinct wave vectors. Modes below the dashed line overlap their neighbours, as do some above it where branches crowd. Below the solid line a mode would hardly oscillate, and 23 of those drawn lie there.

### The conductivity

Conductivities are in W/(m K). x, y and z are the Cartesian axes in which the conventional cell's unit vectors are a = (1.000, 0.000, 0.000), b = (0.000, 1.000, 0.000), c = (−0.239, 0.000, 0.971).

| T (K) | xx | yy | zz | yz | xz | xy | Mean as particles | Mean between branches | Mean in total | Width ÷ frequency, capped at 100%, mean by heat capacity |
| --- | --- | --- | --- | --- | --- | --- | --- | --- | --- | --- |
| 50 | 0.464 | 0.391 | 0.310 | 0.000 | −0.019 | 0.000 | 0.308 | 0.080 | 0.388 | 3.9% |
| 100 | 0.427 | 0.287 | 0.230 | 0.000 | −0.011 | 0.000 | 0.191 | 0.124 | 0.314 | 6.0% |
| 150 | 0.408 | 0.254 | 0.211 | 0.000 | −0.007 | 0.000 | 0.148 | 0.143 | 0.291 | 8.0% |
| 200 | 0.388 | 0.236 | 0.204 | 0.000 | −0.005 | 0.000 | 0.123 | 0.153 | 0.276 | 10.0% |
| 300 | 0.352 | 0.217 | 0.201 | 0.000 | −0.003 | 0.000 | 0.091 | 0.165 | 0.256 | 14.1% |
| 400 | 0.325 | 0.207 | 0.201 | 0.000 | −0.001 | 0.000 | 0.073 | 0.172 | 0.244 | 18.0% |
| 500 | 0.306 | 0.201 | 0.203 | 0.000 | 0.000 | 0.000 | 0.060 | 0.177 | 0.237 | 21.6% |
| 600 | 0.292 | 0.198 | 0.206 | 0.000 | 0.001 | 0.000 | 0.051 | 0.181 | 0.232 | 24.8% |
| 750 | 0.277 | 0.197 | 0.209 | 0.000 | 0.002 | 0.000 | 0.042 | 0.186 | 0.228 | 29.3% |
| 900 | 0.266 | 0.197 | 0.213 | 0.000 | 0.002 | 0.000 | 0.035 | 0.190 | 0.225 | 33.2% |

At 300 K the principal values are 0.201, 0.217 and 0.352, and the terms between branches give 64% of the mean. From 300 to 600 K the mean goes as T to the power −0.14, where particles with a classical heat capacity would give −1. The value at 50 K hangs on few modes, and is the least sure.

With the heat capacity C, the mean conductivity gives the diffusivity κ/C, which sets how fast a change of temperature spreads, and the effusivity √(κC), which sets how much heat a surface takes up.

| T (K) | κ (W/(m K)) | C (MJ/(m³ K)) | Diffusivity (mm²/s) | Effusivity (W √s/(m² K)) |
| --- | --- | --- | --- | --- |
| 100 | 0.314 | 0.966 | 0.325 | 550 |
| 300 | 0.256 | 1.34 | 0.191 | 590 |
| 600 | 0.232 | 1.40 | 0.165 | 570 |

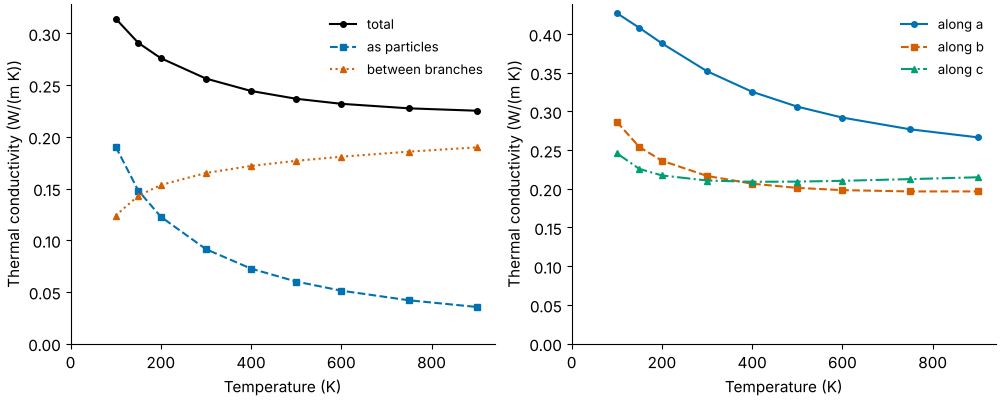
The lattice's thermal conductivity of S1, from the first run (on a mesh, with Lorentzian lines), as the mean over directions with its two parts (left), and in total along the conventional cell's axes (right).

### Which phonons carry it

| Frequency (THz) | Particle conductivity at 300 K (mW/(m K)) |
| --- | --- |
| 0.00 to 0.53 | 9.3 |
| 0.53 to 1.05 | 16.7 |
| 1.05 to 1.58 | 8.2 |
| 1.58 to 2.10 | 6.7 |
| 2.10 to 2.63 | 4.0 |
| 2.63 to 3.15 | 3.9 |
| 3.15 to 3.68 | 4.6 |
| 3.68 to 4.20 | 2.0 |
| 4.20 to 4.73 | 1.4 |
| 4.73 to 5.25 | 0.9 |
| 5.25 to 5.78 | 2.6 |
| 5.78 to 6.30 | 5.0 |
| 6.30 to 6.83 | 2.0 |
| 6.83 to 7.35 | 0.8 |
| 7.35 to 7.88 | 0.0 |
| 7.88 to 8.40 | 0.0 |
| 8.40 to 8.93 | 3.2 |
| 8.93 to 9.45 | 0.9 |
| 9.45 to 9.98 | 12.3 |
| 9.98 to 10.50 | 6.7 |

| Mean free path up to (nm) | Share of the particle conductivity |
| --- | --- |
| 0.12 | 2.1% |
| 0.24 | 13.1% |
| 0.48 | 36.0% |
| 0.96 | 58.5% |
| 1.9 | 77.9% |
| 3.9 | 91.0% |
| 7.7 | 93.7% |
| 15 | 96.6% |

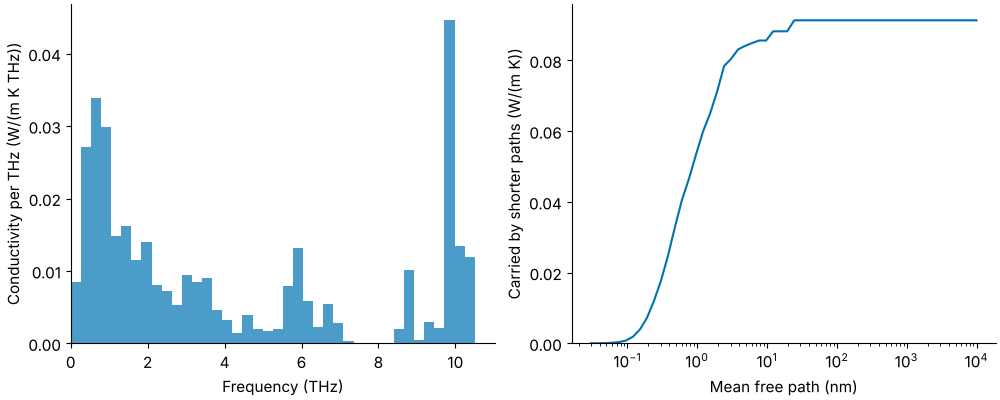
Which phonons of S1 carry the particle part of the conductivity at 300 K, by frequency (left) and accumulated over mean free path (right). Half of it comes from under 2.8 THz, and half from paths shorter than 0.74 nm.

Walls a distance L apart add a rate of about v/L to each mode. This is the mean conductivity with them, taking the terms between branches as unchanged, beside that of an isotopically pure crystal.

| T (K) | Large crystal | L = 10 nm | L = 30 nm | L = 100 nm | L = 1,000 nm | No isotopes |
| --- | --- | --- | --- | --- | --- | --- |
| 100 | 0.314 | 0.265 | 0.288 | 0.303 | 0.313 | 0.333 |
| 300 | 0.256 | 0.245 | 0.252 | 0.255 | 0.256 | 0.270 |
| 600 | 0.232 | 0.228 | 0.230 | 0.231 | 0.232 | 0.237 |

### Convergence

At 300 K, as means over directions in W/(m K):

| Run | Wave vectors | Range of the constants (Å) | As particles | Between branches | Total |
| --- | --- | --- | --- | --- | --- |
| Main | 288 | 6.85 | 0.091 | 0.165 | 0.256 |
| Coarser mesh | 108 | 6.85 | 0.084 | 0.167 | 0.251 |
| Coarser mesh and shorter range | 108 | 5.62 | 0.084 | 0.167 | 0.251 |

The bar below also uses the test against r²SCAN+rVV10 that was made for the thermal expansion, in which the potential's harmonic forces were 1.04 times DFT's, and its anharmonic ones 1.03 times.

The runs' differences give an error bar on the mean at 300 K. Where the finer mesh gives more, what a mesh misses is taken to go as its spacing. The particle part goes as the harmonic constants to the power 3.5, over the square of the cubic ones, and the coherence roughly as the root of the harmonic ones. Scaling each set to match DFT's forces gives the last two rows.

| Source | Arithmetic | Change (W/(m K)) |
| --- | --- | --- |
| Mesh, carried on to an endless one | (0.256 − 0.251)/(∛(288/108) − 1) | 0.013 |
| Range of the constants | 0.251 − 0.251 | 0.000 |
| The potential against DFT, in the particle part | 0.091 × (1.03²/1.04^3.5 − 1) | −0.007 |
| The potential against DFT, in the coherence | 0.165 × (1/√1.04 − 1) | −0.003 |

The root of the sum of their squares is 0.015 W/(m K).

A finite mesh misses the longest sound waves, and relaxation times treat collisions that keep the crystal momentum as if they resisted the flow. Both tend to make the value too low, and leaving out four-phonon scattering and defects makes it too high.

## The polymorph's values

At 300 K the mean is 0.256 ± 0.015 W/(m K). That bar is the mean's alone, and covers the mesh and the range of the third-order constants, and the potential's difference from DFT. It doesn't cover the harmonic supercell's size, four-phonon scattering, the shift of frequencies with temperature or defects, which may matter more.

At 300 K S1 conducts 0.352, 0.217 and 0.211 W/(m K) along its conventional axes a, b and c. Half of its particle part comes from mean free paths under 0.74 nm, and grains of 30 nm would bring the mean down to 0.252 W/(m K).

A screw axis or glide plane pairs bands on the zone's faces. Where the mesh has points there, their heat can be counted as coherence, so that share may be too high and the particle part too low. The total is hardly affected, but the figures for grains and free paths rest on the particle part. In S1 the modes' widths at 300 K average 14% of their frequencies, counting none as over 100%, and modes wider than their frequency hold 1.0% of the heat capacity. The theory takes the widths to be small, so the value is far rougher than its bar. With the force constants interpolated between the supercell's own wave vectors, S1 has imaginary modes down to 0.04i THz, which are left out of any sum that meets them. They may be artefacts of that interpolation. In S1 71% of the rms force at 600 K isn't harmonic, so its values at that temperature and above are rough. For Cs in S1 57% of the rms force isn't harmonic at 300 K, so that element's motion is rough from there. No separate long-range electric term is added to the phonons, so the splitting of longitudinal from transverse optical modes is missing at Γ and rough near it. The values are for a perfect crystal, and assume that the phase survives at each temperature.


These values are the first run's, whose Lorentzian lines overstate the terms between branches. Those of the later run, with no
  mesh and with damped oscillators, replace them.

## Warnings and later runs

These are from the report's output for this calculation, and apply here too.

The mesh misses the longest sound waves, which its part of the bar doesn't cover. The Lorentzian lines also overstate the terms between branches, most of all when hot.

Further known sources of error: the Lorentzian lines, which overstate the terms between branches.
